# The vibrations of Er3Bi8Sb

Er3Bi8Sb is treated as an alloy, with no charges. These are the harmonic vibrations of its low states, in a learned interatomic potential.

## S1, at 0.0 meV/atom

Harmonic phonons, in a supercell of 48 atoms: the mean frequency is 2.25 THz and the highest 4.36 THz.
At Γ, in THz: 0.00 0.00 0.00 0.40 0.72 0.74 0.81 0.90 0.99 1.03 1.03 1.10 1.14 1.18 1.20 1.29 1.32 1.33 1.33 1.41 1.47 1.50 1.54 1.57 1.63 1.66 1.72 1.73 1.79 1.81 1.82 1.92 1.94 2.11 2.12 2.17 2.18 2.18 2.22 2.27 2.29 2.32 2.37 2.48 2.50 2.56 2.64 2.66 2.66 2.69 2.70 2.91 2.93 2.95 2.98 3.08 3.17 3.17 3.22 3.26 3.34 3.45 3.47 3.58 3.58 3.73 3.91 3.96 4.13 4.14 4.26 4.26
At the few wave vectors tested for instability, no mode lies below 0.3i THz.
The zero-point energy is 14.0 meV/atom. The vibrational free energy is -87.1 meV/atom at 300 K and -518.2 at 900 K, with entropies of 6.41 and 9.69 k per atom.

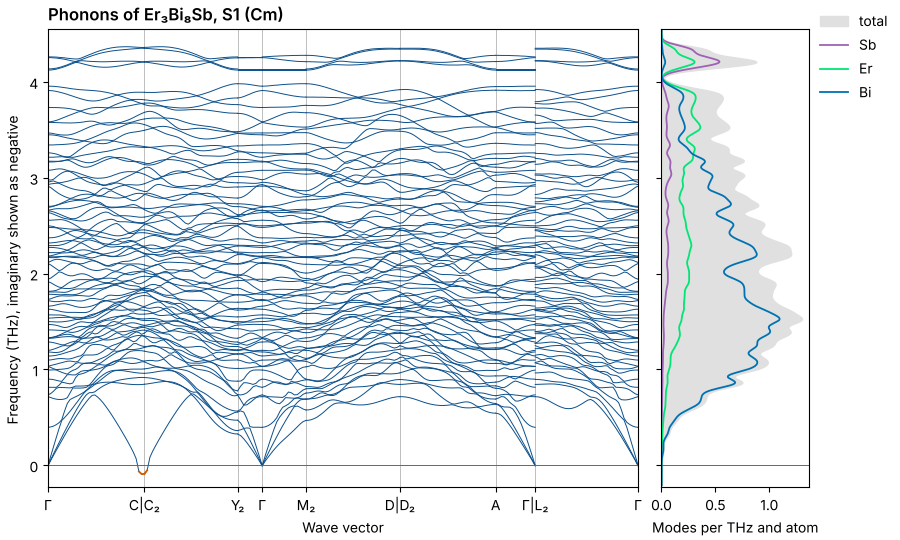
The phonon dispersion of S1, the lowest state, and its density of states by element, from finite displacements in a supercell of 384 atoms in the learned potential, with no splitting of longitudinal and transverse optical modes at Γ. No branch is imaginary by more than 0.1i THz. The top tenth of the frequency range, which ends near 4.4 THz, is 59% Sb and 35% Er by kinetic energy, and the lowest 15% of the modes are 89% Bi.

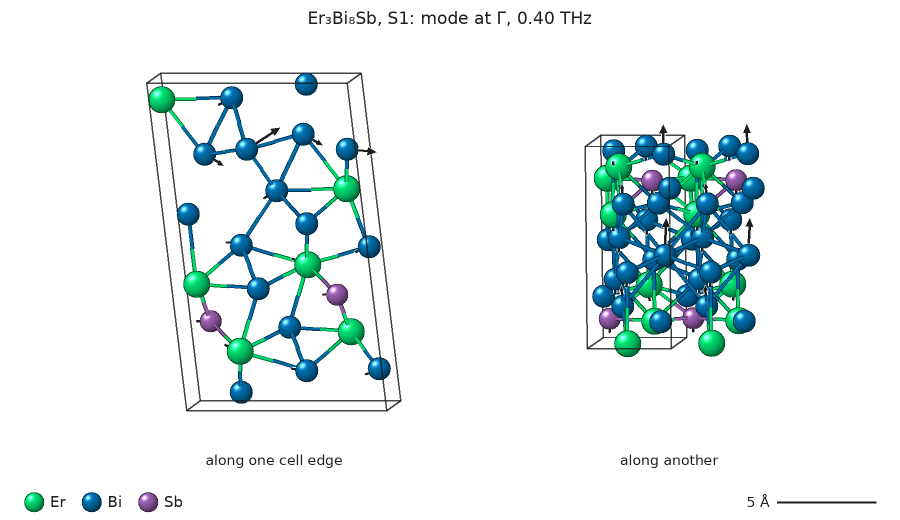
The lowest optical mode at Γ, in S1: 0.40 THz (13 cm⁻¹). By kinetic energy it is 95% Bi. The arrows give the atoms' displacements, much enlarged and seen along two edges of the cell. Those under 15% of the largest are left out.

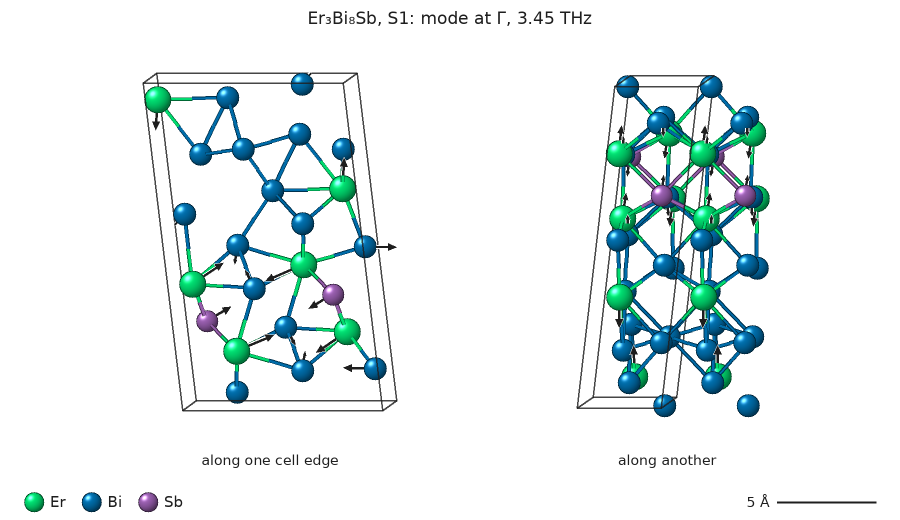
The mode at Γ in which Er carries most of the motion, in S1: 3.45 THz (115 cm⁻¹). By kinetic energy it is 62% Er and 29% Bi. The arrows give the atoms' displacements, much enlarged and seen along two edges of the cell. Those under 15% of the largest are left out.

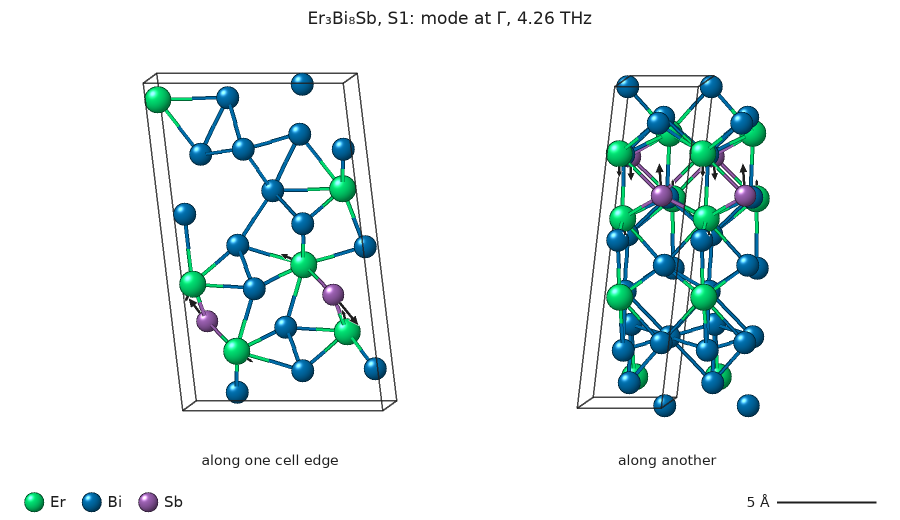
The highest mode at Γ, in S1: 4.26 THz (142 cm⁻¹). By kinetic energy it is 71% Sb and 29% Er. The arrows give the atoms' displacements, much enlarged and seen along two edges of the cell. Those under 15% of the largest are left out.

## S4, at +10.8 meV/atom

Harmonic phonons, in a supercell of 72 atoms: the mean frequency is 2.27 THz and the highest 4.35 THz.
At Γ, in THz: 0.00 0.00 0.00 0.61 0.65 0.77 0.86 0.97 1.03 1.05 1.12 1.16 1.20 1.20 1.23 1.24 1.25 1.34 1.35 1.42 1.43 1.47 1.50 1.70 1.79 1.79 1.82 1.89 1.92 1.92 2.01 2.05 2.08 2.12 2.17 2.20 2.27 2.31 2.34 2.40 2.46 2.50 2.53 2.56 2.57 2.62 2.65 2.67 2.72 2.76 2.80 2.82 2.84 2.90 2.99 3.03 3.11 3.18 3.19 3.23 3.27 3.34 3.45 3.47 3.53 3.67 3.71 3.75 3.90 4.12 4.13 4.29
At the few wave vectors tested for instability, no mode lies below 0.3i THz.
The zero-point energy is 14.1 meV/atom. The vibrational free energy is -86.2 meV/atom at 300 K and -515.7 at 900 K, with entropies of 6.37 and 9.65 k per atom.

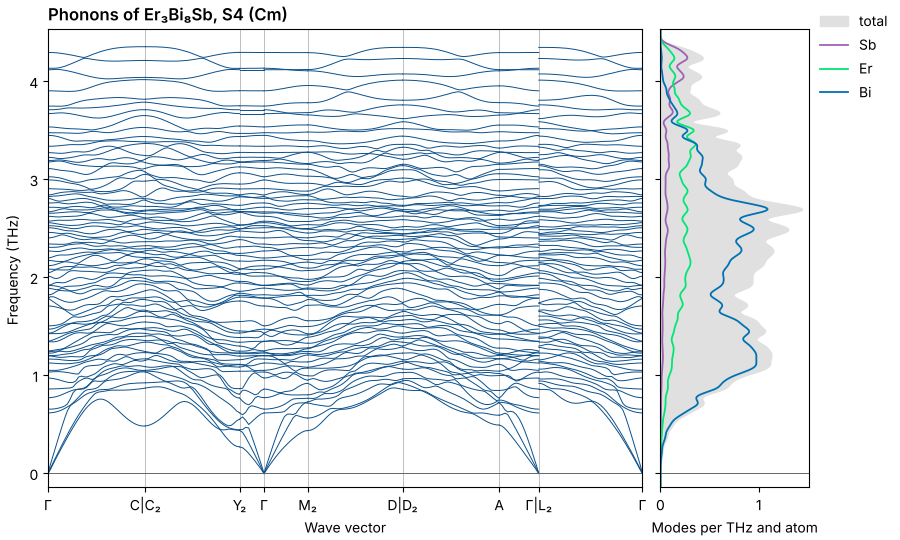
The phonon dispersion of S4, at +10.8 meV/atom, and its density of states by element, from finite displacements in a supercell of 384 atoms in the learned potential, with no splitting of longitudinal and transverse optical modes at Γ. No branch is imaginary. The top tenth of the frequency range, which ends near 4.4 THz, is 59% Sb and 35% Er by kinetic energy, and the lowest 15% of the modes are 86% Bi.

## S9, at +12.0 meV/atom

Harmonic phonons, in a supercell of 72 atoms: the mean frequency is 2.23 THz and the highest 4.33 THz.
At Γ, in THz: 0.00 0.00 0.00 0.58 0.60 0.73 0.79 0.84 1.00 1.02 1.06 1.07 1.11 1.15 1.22 1.24 1.30 1.33 1.40 1.40 1.43 1.50 1.51 1.55 1.64 1.69 1.73 1.78 1.79 1.90 1.92 1.97 1.98 2.00 2.03 2.05 2.16 2.28 2.29 2.31 2.33 2.36 2.40 2.46 2.47 2.60 2.63 2.67 2.69 2.71 2.77 2.83 2.84 2.87 2.93 3.00 3.13 3.18 3.21 3.21 3.27 3.33 3.42 3.47 3.67 3.68 3.74 3.82 3.92 4.10 4.18 4.33
At the few wave vectors tested for instability, no mode lies below 0.3i THz.
The zero-point energy is 13.8 meV/atom. The vibrational free energy is -88.1 meV/atom at 300 K and -521.1 at 900 K, with entropies of 6.44 and 9.72 k per atom.

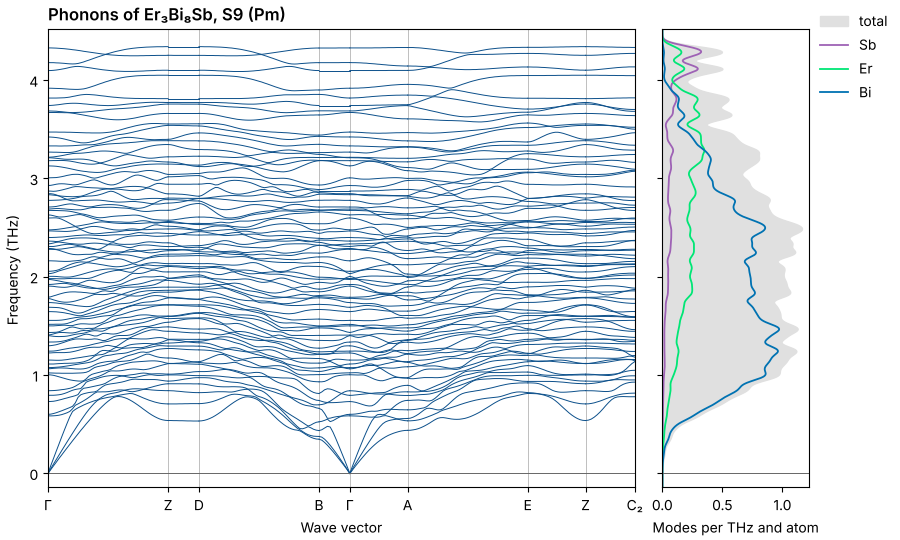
The phonon dispersion of S9, at +12.0 meV/atom, and its density of states by element, from finite displacements in a supercell of 384 atoms in the learned potential, with no splitting of longitudinal and transverse optical modes at Γ. No branch is imaginary. The top tenth of the frequency range, which ends near 4.3 THz, is 59% Sb and 36% Er by kinetic energy, and the lowest 15% of the modes are 87% Bi.
